# Photoelasticity: Na2Li2TiSiF12, polymorph S40

The nominal charges in Na2Li2TiSiF12 are Na +1, Li +1, Ti +4, Si +4 and F -1.

The modes are from r²SCAN+rVV10, and the response to a field from r²SCAN, in our DFT code.

A strain changes the refractive indices. The photoelastic tensor p is the slope of the inverse of ε∞ against the strain.

The relaxed cell was strained in each of the six ways, in both senses, with the atoms held at their fractional places. The stress in GPa, positive in tension, and the forces in eV/Å are from r²SCAN+rVV10 on a mesh of 5×4×3 k-points. ε∞ is from r²SCAN on a mesh of 4×3×2. Shears are engineering strains, and tensors are listed as xx, yy, zz, yz, xz and xy. Our DFT code returned:

```
strain xx +1%
stress 1.9880 0.8283 0.6241 0.0000 0.0507 0.0000
ε∞ 2.085911 2.075812 2.091496 0.000000 -0.005474 0.000000
Li1 -0.00315 0.01595 0.00453
Li2 -0.00315 -0.01595 0.00453
Li3 -0.00326 0.01316 0.00648
Li4 -0.00326 -0.01316 0.00648
F1 -0.04733 0.07246 -0.02540
F2 -0.04733 -0.07246 -0.02540
F3 0.04450 -0.00859 -0.04902
F4 -0.04034 0.00360 0.06187
F5 0.04450 0.00859 -0.04902
F6 -0.04034 -0.00360 0.06187
F7 -0.06217 0.00564 -0.05634
F8 -0.12353 0.06269 0.01704
F9 -0.12353 -0.06269 0.01704
F10 0.05711 0.00417 0.06742
F11 0.22089 0.05144 -0.02564
F12 0.22089 -0.05144 -0.02564
F13 0.09636 0.06819 -0.01715
F14 0.09636 -0.06819 -0.01715
F15 0.22120 -0.07255 0.05872
F16 0.22120 0.07255 0.05872
F17 0.08353 -0.06630 0.01648
F18 0.08353 0.06630 0.01648
F19 -0.18410 0.08016 -0.02909
F20 -0.18410 -0.08016 -0.02909
F21 -0.22295 0.05926 0.03296
F22 -0.22295 -0.05926 0.03296
F23 0.05711 -0.00417 0.06742
F24 -0.06217 -0.00564 -0.05634
Na1 -0.00409 0.00047 0.01194
Na2 0.00703 -0.00066 0.00493
Na3 -0.00409 -0.00047 0.01194
Na4 0.00703 0.00066 0.00493
Si1 0.01830 -0.01132 -0.03061
Si2 0.01830 0.01132 -0.03061
Ti1 -0.05805 -0.00601 -0.04935
Ti2 -0.05805 0.00601 -0.04935

strain xx -1%
stress -2.1006 -0.8870 -0.6501 0.0000 -0.0533 0.0000
ε∞ 2.082429 2.083336 2.099366 0.000000 -0.004652 0.000000
Li1 0.00489 -0.01714 -0.00492
Li2 0.00489 0.01714 -0.00492
Li3 0.00207 -0.01380 -0.00662
Li4 0.00207 0.01380 -0.00662
F1 0.04560 -0.07372 0.02658
F2 0.04560 0.07372 0.02658
F3 -0.04518 0.00792 0.04974
F4 0.03959 -0.00375 -0.06298
F5 -0.04518 -0.00792 0.04974
F6 0.03959 0.00375 -0.06298
F7 0.06329 -0.00504 0.05728
F8 0.12718 -0.06638 -0.01825
F9 0.12718 0.06638 -0.01825
F10 -0.05584 -0.00354 -0.06835
F11 -0.23369 -0.05825 0.02760
F12 -0.23369 0.05825 0.02760
F13 -0.09735 -0.06969 0.01868
F14 -0.09735 0.06969 0.01868
F15 -0.23839 0.08121 -0.06475
F16 -0.23839 -0.08121 -0.06475
F17 -0.08472 0.06702 -0.01674
F18 -0.08472 -0.06702 -0.01674
F19 0.19407 -0.08743 0.03105
F20 0.19407 0.08743 0.03105
F21 0.23994 -0.06617 -0.03705
F22 0.23994 0.06617 -0.03705
F23 -0.05584 0.00354 -0.06835
F24 0.06329 0.00504 0.05728
Na1 0.00518 -0.00057 -0.01228
Na2 -0.00881 0.00097 -0.00621
Na3 0.00518 0.00057 -0.01228
Na4 -0.00881 -0.00097 -0.00621
Si1 -0.02305 0.00787 0.03347
Si2 -0.02305 -0.00787 0.03347
Ti1 0.06521 0.00379 0.05357
Ti2 0.06521 -0.00379 0.05357

strain yy +1%
stress 0.8298 2.0880 0.4626 0.0000 0.0407 0.0000
ε∞ 2.080017 2.081434 2.090784 0.000000 -0.005004 0.000000
Li1 0.01277 0.00477 -0.00682
Li2 0.01277 -0.00477 -0.00682
Li3 -0.01848 0.00512 -0.00863
Li4 -0.01848 -0.00512 -0.00863
F1 -0.09364 0.22564 -0.05070
F2 -0.09364 -0.22564 -0.05070
F3 0.01581 0.00327 -0.04076
F4 -0.00242 0.01877 0.03207
F5 0.01581 -0.00327 -0.04076
F6 -0.00242 -0.01877 0.03207
F7 -0.01459 -0.00712 -0.05790
F8 -0.04588 0.21622 0.02253
F9 -0.04588 -0.21622 0.02253
F10 0.00677 0.02601 0.05167
F11 0.06958 0.11184 -0.02462
F12 0.06958 -0.11184 -0.02462
F13 0.06843 0.23432 -0.02863
F14 0.06843 -0.23432 -0.02863
F15 0.07405 -0.06721 0.03723
F16 0.07405 0.06721 0.03723
F17 0.06792 -0.19227 0.02986
F18 0.06792 0.19227 0.02986
F19 -0.07666 0.08109 -0.02101
F20 -0.07666 -0.08109 -0.02101
F21 -0.06493 0.10904 0.02283
F22 -0.06493 -0.10904 0.02283
F23 0.00677 -0.02601 0.05167
F24 -0.01459 0.00712 -0.05790
Na1 -0.00619 0.00083 -0.00997
Na2 0.00066 0.00313 -0.00886
Na3 -0.00619 -0.00083 -0.00997
Na4 0.00066 -0.00313 -0.00886
Si1 -0.02375 -0.03771 0.02960
Si2 -0.02375 0.03771 0.02960
Ti1 0.03053 0.02778 0.03187
Ti2 0.03053 -0.02778 0.03187

strain yy -1%
stress -0.8855 -2.2308 -0.4734 0.0000 -0.0438 0.0000
ε∞ 2.088273 2.077739 2.100071 0.000000 -0.005129 0.000000
Li1 -0.01440 -0.00428 0.00766
Li2 -0.01440 0.00428 0.00766
Li3 0.02025 -0.00389 0.00934
Li4 0.02025 0.00389 0.00934
F1 0.10438 -0.24353 0.05539
F2 0.10438 0.24353 0.05539
F3 -0.01559 -0.00478 0.04084
F4 0.00201 -0.01954 -0.03260
F5 -0.01559 0.00478 0.04084
F6 0.00201 0.01954 -0.03260
F7 0.01414 0.00812 0.05799
F8 0.05097 -0.23476 -0.02460
F9 0.05097 0.23476 -0.02460
F10 -0.00586 -0.02671 -0.05168
F11 -0.07102 -0.11656 0.02430
F12 -0.07102 0.11656 0.02430
F13 -0.07599 -0.25184 0.03109
F14 -0.07599 0.25184 0.03109
F15 -0.07475 0.06820 -0.03803
F16 -0.07475 -0.06820 -0.03803
F17 -0.07507 0.20674 -0.03233
F18 -0.07507 -0.20674 -0.03233
F19 0.07912 -0.08161 0.02110
F20 0.07912 0.08161 0.02110
F21 0.06631 -0.11245 -0.02347
F22 0.06631 0.11245 -0.02347
F23 -0.00586 0.02671 -0.05168
F24 0.01414 -0.00812 0.05799
Na1 0.00613 -0.00165 0.01095
Na2 -0.00057 -0.00259 0.00877
Na3 0.00613 0.00165 0.01095
Na4 -0.00057 0.00259 0.00877
Si1 0.02437 0.03380 -0.03012
Si2 0.02437 -0.03380 -0.03012
Ti1 -0.03446 -0.03089 -0.03482
Ti2 -0.03446 0.03089 -0.03482

strain zz +1%
stress 0.6215 0.4580 2.3620 0.0000 -0.0895 0.0000
ε∞ 2.080041 2.075293 2.097955 0.000000 -0.004814 0.000000
Li1 -0.00349 -0.00677 -0.00756
Li2 -0.00349 0.00677 -0.00756
Li3 0.00342 -0.00356 -0.00926
Li4 0.00342 0.00356 -0.00926
F1 -0.01500 0.03652 -0.01284
F2 -0.01500 -0.03652 -0.01284
F3 0.07913 -0.02344 -0.26139
F4 -0.06848 0.01608 0.25106
F5 0.07913 0.02344 -0.26139
F6 -0.06848 -0.01608 0.25106
F7 -0.04402 0.00841 -0.27777
F8 -0.02919 0.05219 0.04614
F9 -0.02919 -0.05219 0.04614
F10 0.04223 0.01068 0.27916
F11 0.05356 0.03213 -0.04783
F12 0.05356 -0.03213 -0.04783
F13 0.02660 0.04709 -0.03531
F14 0.02660 -0.04709 -0.03531
F15 0.04345 -0.01988 0.02089
F16 0.04345 0.01988 0.02089
F17 0.01952 -0.04218 0.02963
F18 0.01952 0.04218 0.02963
F19 -0.04067 0.02638 -0.02715
F20 -0.04067 -0.02638 -0.02715
F21 -0.05218 0.02739 0.04431
F22 -0.05218 -0.02739 0.04431
F23 0.04223 -0.01068 0.27916
F24 -0.04402 -0.00841 -0.27777
Na1 0.00096 -0.00171 0.00049
Na2 -0.00165 -0.00192 -0.00055
Na3 0.00096 0.00171 0.00049
Na4 -0.00165 0.00192 -0.00055
Si1 0.00680 0.02380 0.00170
Si2 0.00680 -0.02380 0.00170
Ti1 -0.02103 -0.03746 0.00607
Ti2 -0.02103 0.03746 0.00607

strain zz -1%
stress -0.6530 -0.4783 -2.5681 0.0000 0.0990 0.0000
ε∞ 2.088174 2.083773 2.092980 0.000000 -0.005373 0.000000
Li1 0.00389 0.00707 0.00810
Li2 0.00389 -0.00707 0.00810
Li3 -0.00384 0.00422 0.01037
Li4 -0.00384 -0.00422 0.01037
F1 0.01508 -0.03743 0.01140
F2 0.01508 0.03743 0.01140
F3 -0.09017 0.02759 0.28481
F4 0.07848 -0.01713 -0.27541
F5 -0.09017 -0.02759 0.28481
F6 0.07848 0.01713 -0.27541
F7 0.05092 -0.01073 0.30161
F8 0.02774 -0.05528 -0.04781
F9 0.02774 0.05528 -0.04781
F10 -0.04805 -0.01109 -0.30360
F11 -0.05255 -0.03396 0.04899
F12 -0.05255 0.03396 0.04899
F13 -0.02657 -0.04837 0.03553
F14 -0.02657 0.04837 0.03553
F15 -0.04419 0.02088 -0.01948
F16 -0.04419 -0.02088 -0.01948
F17 -0.01762 0.04203 -0.03022
F18 -0.01762 -0.04203 -0.03022
F19 0.03980 -0.02638 0.02783
F20 0.03980 0.02638 0.02783
F21 0.05321 -0.02854 -0.04540
F22 0.05321 0.02854 -0.04540
F23 -0.04805 0.01109 -0.30360
F24 0.05092 0.01073 0.30161
Na1 -0.00121 0.00214 -0.00046
Na2 0.00203 0.00314 0.00030
Na3 -0.00121 -0.00214 -0.00046
Na4 0.00203 -0.00314 0.00030
Si1 -0.00921 -0.02921 -0.00074
Si2 -0.00921 0.02921 -0.00074
Ti1 0.02227 0.03882 -0.00607
Ti2 0.02227 -0.03882 -0.00607

strain yz +2%
stress -0.0138 -0.0089 -0.0145 1.0986 0.0014 0.0717
ε∞ 2.084230 2.079675 2.095574 0.006196 -0.005082 -0.000677
Li1 -0.00726 -0.01894 -0.00460
Li2 0.00730 -0.01792 0.00484
Li3 0.01025 -0.02082 -0.00185
Li4 -0.01043 -0.02002 0.00214
F1 0.04812 -0.10932 0.06674
F2 -0.04430 -0.10529 -0.06635
F3 0.02246 -0.06015 -0.03868
F4 -0.00246 0.04899 0.05413
F5 -0.02300 -0.05839 0.03976
F6 0.00184 0.04878 -0.05445
F7 0.01147 -0.14230 0.02474
F8 -0.01217 0.04838 0.12772
F9 0.01619 0.05450 -0.13325
F10 -0.00341 0.13061 0.03171
F11 -0.01728 -0.05103 0.07468
F12 0.01631 -0.05216 -0.07205
F13 -0.01978 -0.07188 0.13022
F14 0.01469 -0.06664 -0.12809
F15 -0.03393 0.04945 -0.02886
F16 0.03391 0.05037 0.02760
F17 -0.03102 0.05851 -0.07647
F18 0.02933 0.05703 0.07375
F19 0.03126 -0.04372 0.03503
F20 -0.03072 -0.04574 -0.03406
F21 -0.02002 0.04621 0.07131
F22 0.02075 0.04631 -0.07313
F23 0.00398 0.12955 -0.03739
F24 -0.01102 -0.14295 -0.01846
Na1 -0.00919 -0.02615 0.00145
Na2 0.00497 -0.02170 0.00297
Na3 0.00721 -0.02286 -0.00031
Na4 -0.00249 -0.01890 -0.00232
Si1 0.02343 0.07364 0.02185
Si2 -0.02621 0.07476 -0.02070
Ti1 0.05693 0.09677 -0.02127
Ti2 -0.05576 0.10304 0.02121

strain yz -2%
stress -0.0138 -0.0089 -0.0145 -1.0986 0.0014 -0.0717
ε∞ 2.084230 2.079675 2.095574 -0.006196 -0.005082 0.000677
Li1 0.00730 0.01792 0.00484
Li2 -0.00726 0.01894 -0.00460
Li3 -0.01043 0.02002 0.00214
Li4 0.01025 0.02082 -0.00185
F1 -0.04430 0.10529 -0.06635
F2 0.04812 0.10932 0.06674
F3 -0.02300 0.05839 0.03976
F4 0.00184 -0.04878 -0.05445
F5 0.02246 0.06015 -0.03868
F6 -0.00246 -0.04899 0.05413
F7 -0.01102 0.14295 -0.01846
F8 0.01619 -0.05450 -0.13325
F9 -0.01217 -0.04838 0.12772
F10 0.00398 -0.12955 -0.03739
F11 0.01631 0.05216 -0.07205
F12 -0.01728 0.05103 0.07468
F13 0.01469 0.06664 -0.12809
F14 -0.01978 0.07188 0.13022
F15 0.03391 -0.05037 0.02760
F16 -0.03393 -0.04945 -0.02886
F17 0.02933 -0.05703 0.07375
F18 -0.03102 -0.05851 -0.07647
F19 -0.03072 0.04574 -0.03406
F20 0.03126 0.04372 0.03503
F21 0.02075 -0.04631 -0.07313
F22 -0.02002 -0.04621 0.07131
F23 -0.00341 -0.13061 0.03171
F24 0.01147 0.14230 0.02474
Na1 0.00721 0.02286 -0.00031
Na2 -0.00249 0.01890 -0.00232
Na3 -0.00919 0.02615 0.00145
Na4 0.00497 0.02170 0.00297
Si1 -0.02621 -0.07476 -0.02070
Si2 0.02343 -0.07364 0.02185
Ti1 -0.05576 -0.10304 0.02121
Ti2 0.05693 -0.09677 -0.02127

strain xz +2%
stress 0.0756 0.0711 -0.2209 0.0000 1.3760 0.0000
ε∞ 2.083702 2.078730 2.096819 0.000000 0.001795 0.000000
Li1 0.01534 0.00658 -0.00927
Li2 0.01534 -0.00658 -0.00927
Li3 0.01343 0.00009 0.00869
Li4 0.01343 -0.00009 0.00869
F1 -0.02856 0.02424 -0.01834
F2 -0.02856 -0.02424 -0.01834
F3 -0.09031 0.02420 0.16660
F4 0.09945 0.00144 -0.14650
F5 -0.09031 -0.02420 0.16660
F6 0.09945 -0.00144 -0.14650
F7 -0.14111 0.00347 -0.09795
F8 0.03035 -0.01680 -0.08448
F9 0.03035 0.01680 -0.08448
F10 0.15237 0.00073 0.08383
F11 -0.06139 -0.02620 0.14118
F12 -0.06139 0.02620 0.14118
F13 -0.03257 -0.00636 0.06291
F14 -0.03257 0.00636 0.06291
F15 0.09339 -0.02676 0.08105
F16 0.09339 0.02676 0.08105
F17 0.03061 -0.03521 0.04953
F18 0.03061 0.03521 0.04953
F19 -0.06988 0.04022 -0.07776
F20 -0.06988 -0.04022 -0.07776
F21 0.07403 -0.01980 -0.13408
F22 0.07403 0.01980 -0.13408
F23 0.15237 -0.00073 0.08383
F24 -0.14111 -0.00347 -0.09795
Na1 0.01754 -0.00850 0.02860
Na2 0.00857 0.01047 -0.03116
Na3 0.01754 0.00850 0.02860
Na4 0.00857 -0.01047 -0.03116
Si1 -0.04600 -0.00526 0.02648
Si2 -0.04600 0.00526 0.02648
Ti1 -0.06529 0.02373 -0.04947
Ti2 -0.06529 -0.02373 -0.04947

strain xz -2%
stress -0.1325 -0.0979 0.1558 0.0000 -1.3788 0.0000
ε∞ 2.084728 2.080574 2.094231 0.000000 -0.011939 0.000000
Li1 -0.01487 -0.00579 0.00954
Li2 -0.01487 0.00579 0.00954
Li3 -0.01361 0.00109 -0.00857
Li4 -0.01361 -0.00109 -0.00857
F1 0.02774 -0.02465 0.01792
F2 0.02774 0.02465 0.01792
F3 0.08489 -0.02119 -0.15670
F4 -0.09387 -0.00239 0.13645
F5 0.08489 0.02119 -0.15670
F6 -0.09387 0.00239 0.13645
F7 0.14888 -0.00648 0.10894
F8 -0.03131 0.01358 0.08731
F9 -0.03131 -0.01358 0.08731
F10 -0.15988 -0.00172 -0.09439
F11 0.05866 0.02250 -0.14346
F12 0.05866 -0.02250 -0.14346
F13 0.03163 0.00537 -0.06457
F14 0.03163 -0.00537 -0.06457
F15 -0.09994 0.03020 -0.08105
F16 -0.09994 -0.03020 -0.08105
F17 -0.02759 0.03504 -0.04602
F18 -0.02759 -0.03504 -0.04602
F19 0.06911 -0.04065 0.07516
F20 0.06911 0.04065 0.07516
F21 -0.06545 0.01570 0.13408
F22 -0.06545 -0.01570 0.13408
F23 -0.15988 0.00172 -0.09439
F24 0.14888 0.00648 0.10894
Na1 -0.02150 0.00983 -0.02968
Na2 -0.00504 -0.00835 0.03014
Na3 -0.02150 -0.00983 -0.02968
Na4 -0.00504 0.00835 0.03014
Si1 0.04143 -0.00084 -0.02517
Si2 0.04143 0.00084 -0.02517
Ti1 0.07071 -0.02400 0.04985
Ti2 0.07071 0.02400 0.04985

strain xy +2%
stress -0.0684 -0.0704 -0.0113 0.0718 -0.0022 1.7749
ε∞ 2.084140 2.079554 2.095458 -0.000585 -0.005080 0.006212
Li1 0.05502 0.05253 -0.02636
Li2 -0.05592 0.05515 0.02745
Li3 0.06026 -0.06536 0.02711
Li4 -0.05783 -0.06262 -0.02568
F1 0.12859 -0.22447 0.06603
F2 -0.12112 -0.20524 -0.06088
F3 -0.00635 0.01684 0.03157
F4 0.01118 -0.01030 0.00072
F5 0.00657 0.01724 -0.03106
F6 -0.01238 -0.00787 -0.00178
F7 -0.00070 -0.02734 0.02257
F8 0.15153 -0.12074 -0.01086
F9 -0.13987 -0.10484 0.00988
F10 0.02222 0.03244 -0.00335
F11 0.12737 0.15817 -0.00883
F12 -0.14518 0.17146 0.01216
F13 0.16184 0.16875 -0.03247
F14 -0.17217 0.18788 0.03514
F15 -0.18779 0.09377 -0.06725
F16 0.17342 0.08986 0.05986
F17 -0.12083 0.13674 -0.03086
F18 0.11188 0.12480 0.02916
F19 0.15977 -0.15352 0.02218
F20 -0.14010 -0.13788 -0.01881
F21 0.15390 -0.14019 -0.03997
F22 -0.14034 -0.13364 0.03426
F23 -0.02213 0.03499 0.00283
F24 0.00072 -0.02690 -0.02192
Na1 -0.00652 -0.02659 -0.01212
Na2 -0.01526 0.01736 0.00808
Na3 0.01004 -0.02913 0.01275
Na4 0.01369 0.01384 -0.00770
Si1 -0.04767 -0.09842 0.07217
Si2 0.04752 -0.09573 -0.07328
Ti1 0.03966 0.15103 0.12136
Ti2 -0.04312 0.14791 -0.12257

strain xy -2%
stress -0.0684 -0.0704 -0.0113 -0.0718 -0.0022 -1.7749
ε∞ 2.084140 2.079554 2.095458 0.000585 -0.005080 -0.006212
Li1 -0.05592 -0.05515 0.02745
Li2 0.05502 -0.05253 -0.02636
Li3 -0.05783 0.06262 -0.02568
Li4 0.06026 0.06536 0.02711
F1 -0.12112 0.20524 -0.06088
F2 0.12859 0.22447 0.06603
F3 0.00657 -0.01724 -0.03106
F4 -0.01238 0.00787 -0.00178
F5 -0.00635 -0.01684 0.03157
F6 0.01118 0.01030 0.00072
F7 0.00072 0.02690 -0.02191
F8 -0.13987 0.10484 0.00988
F9 0.15153 0.12074 -0.01086
F10 -0.02213 -0.03499 0.00283
F11 -0.14518 -0.17146 0.01216
F12 0.12737 -0.15817 -0.00883
F13 -0.17217 -0.18788 0.03514
F14 0.16185 -0.16875 -0.03247
F15 0.17342 -0.08986 0.05986
F16 -0.18779 -0.09377 -0.06725
F17 0.11188 -0.12480 0.02916
F18 -0.12083 -0.13674 -0.03086
F19 -0.14010 0.13788 -0.01881
F20 0.15977 0.15352 0.02218
F21 -0.14034 0.13364 0.03426
F22 0.15390 0.14019 -0.03997
F23 0.02222 -0.03244 -0.00334
F24 -0.00070 0.02734 0.02257
Na1 0.01004 0.02913 0.01275
Na2 0.01369 -0.01384 -0.00770
Na3 -0.00652 0.02659 -0.01212
Na4 -0.01526 -0.01736 0.00808
Si1 0.04752 0.09573 -0.07328
Si2 -0.04767 0.09842 0.07217
Ti1 -0.04312 -0.14791 -0.12257
Ti2 0.03966 -0.15103 0.12136
```

For the strain xx, ε∞ xx has the slope (2.085911 − 2.082429)/0.02 = 0.1741. The slope of the inverse is −ε∞⁻¹ (slope) ε∞⁻¹. Here and for the indices, ε∞ is the unstrained one of the permittivity's run, from a mesh of 4×3×2, whose xx, yy, zz, yz, xz and xy are 2.0841, 2.0795, 2.0954, 0.0000, -0.0051, 0.0000. With the light's pairs xx, yy, zz, yz, xz and xy as rows and the strains as columns, and averaged over the symmetry, p with the atoms held is:

```
-0.040   0.095   0.094   0.000   0.006   0.000
 0.087  -0.043   0.098   0.000   0.011   0.000
 0.090   0.106  -0.057   0.000  -0.015   0.000
 0.000   0.000   0.000  -0.071   0.000   0.007
 0.010  -0.001  -0.006   0.000  -0.079   0.000
 0.000   0.000   0.000   0.008   0.000  -0.072
```

The strain's forces shift the atoms by the inverse of the force constants times those forces, and the Raman tensors turn the shifts into a further change of ε∞, 4π/V times their product. That adds:

```
 0.195   0.102   0.117   0.000  -0.004   0.000
 0.101   0.189   0.102   0.000  -0.006   0.000
 0.101   0.112   0.171   0.000   0.004   0.000
 0.000   0.000   0.000   0.038   0.000   0.000
-0.005  -0.004   0.003   0.000   0.046   0.000
 0.000   0.000   0.000   0.001   0.000   0.049
```

So the whole tensor is:

```
 0.155   0.197   0.211   0.000   0.001   0.000
 0.188   0.146   0.200   0.000   0.005   0.000
 0.191   0.217   0.115   0.000  -0.011   0.000
 0.000   0.000   0.000  -0.033   0.000   0.007
 0.005  -0.005  -0.003   0.000  -0.032   0.000
 0.000   0.000   0.000   0.009   0.000  -0.023
```

The strain yy was repeated from a mesh of 6×4×3, which returned these values of ε∞ for its two senses:

```
2.080039 2.081449 2.090795 0.000000 -0.005004 0.000000
2.088295 2.077757 2.100082 0.000000 -0.005129 0.000000
```

Its largest entry is p₃₂ = 0.217. The entries with the atoms held miss the crystal's symmetry by up to 0.0000, the tests of the frequencies move the ions' part by up to 0.0003, and the Raman tensors' error by up to 0.0050. That repeat moves its column by up to 0.0000. In quadrature, and rounded up, that is ±0.005. The cutoff and the size of the strains weren't tested.

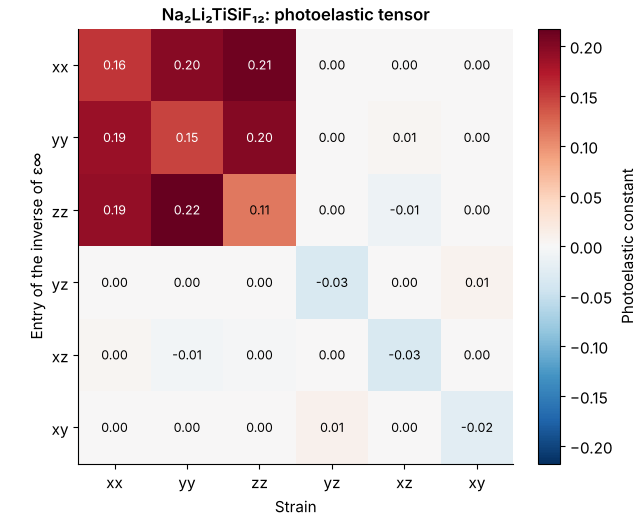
The photoelastic constants of polymorph S40 of Na2Li2TiSiF12, with the atoms free: the change of each entry of the inverse of ε∞ for each strain.

The same stresses and forces give the elastic constants in GPa, with the atoms free:

```
 84.6   35.3   30.2    0.0    1.2    0.0
 35.3   88.4   26.4    0.0    0.5    0.0
 30.2   26.4  101.0    0.0    0.7    0.0
  0.0    0.0    0.0   27.8    0.0   -0.5
  1.2    0.5    0.7    0.0   30.1    0.0
  0.0    0.0    0.0   -0.5    0.0   33.9
```

Their inverse gives the strains for a pressure of 1 GPa as -0.6823, -0.6779, -0.6089, 0.0000, 0.0511, 0.0000%. Through p, ε∞ then changes by 0.01599, 0.01510 and 0.01528 along x, y and z, and over 2n that is 0.00554, 0.00524 and 0.00528 in the index for each GPa.

Sound bends light in proportion to n⁶p²/ρv³. The density ρ is 3100 kg/m³, and the speed v of a compression along each axis, taken as √(C/ρ) with that axis's own constant, is 5225, 5339 and 5709 m/s. With the light's polarisation as rows and the sound's direction as columns, the figures in 10⁻¹⁵ s³/kg are:

```
0.49  0.75  0.70
0.72  0.41  0.62
0.76  0.92  0.21
```

That leaves out the coupling to shear waves along an axis of low symmetry.

The error bars are numerical, and rounded up. They leave out the functional's own error, which is usually the larger, and all effects of temperature.

```
Our DFT code, r²SCAN+rVV10, the stress and forces of a strained cell: 36 atoms (Pc at rest), 5×4×3 k-points, 500 eV, 10 s (median of 12 runs) on one NVIDIA H100 GPU
Our DFT code, r²SCAN, ε∞ of a strained cell: 36 atoms (Pc at rest), 4×3×2 k-points, 500 eV, 34 s (median of 12 runs) on one NVIDIA H100 GPU
Our DFT code, r²SCAN, ε∞ of a strained cell, from a finer mesh: 36 atoms (Pc at rest), 6×4×3 k-points, 500 eV, 78 s (median of 2 runs) on one NVIDIA H100 GPU
```
